# The statistical mechanics of Ca2Sn5I2O6

The nominal charges in Ca2Sn5I2O6 are Ca +2, Sn +2, I -1 and O -2. This works out the orderings within each of its polymorphs, which polymorph is lowest at each temperature, and whether it would split into other compounds. These energies come from a learned interatomic potential, not from DFT, and are for static structures at zero pressure. Heights are in meV per atom above the lowest state that the search found. A structure is given by its space group, its conventional cell in Å and degrees, and one atom of each site, with its Wyckoff position and fractional coordinates. Wave vectors and meshes refer to the primitive cell that was calculated, which isn't always the one printed. An atom's neighbours are those within 1.2 times the distance of its nearest, with each distance scaled by the two atoms' covalent radii, and any within the sum of those radii.

## Exchanges

The energy in eV to exchange two atoms and relax, from the cheapest to the dearest exchange tried:
In S1, in a cell of 30 atoms: O with I, 1.16 to 2.63; Ca with Sn, 1.15 to 2.41.
In S2, in a cell of 30 atoms: O with I, 0.64 to 2.20; Ca with Sn, 1.03 to 2.43.
In S3, in a cell of 30 atoms: O with I, 1.31 to 2.03; Ca with Sn, 1.12 to 1.74.
In S4, in a cell of 60 atoms: O with I, 1.56 to 3.99; Ca with Sn, 0.47 to 1.52.
In S5, in a cell of 30 atoms: O with I, 1.18 to 2.86; Ca with Sn, 0.64 to 1.81.
In S6, in a cell of 60 atoms: O with I, 2.19 to 3.22; Ca with Sn, 1.27 to 1.75.
In S7, in a cell of 30 atoms: O with I, 1.42 to 3.09; Ca with Sn, 0.84 to 2.17.
In S8, in a cell of 60 atoms: O with I, 1.77 to 3.06; Ca with Sn, 1.08 to 2.06.
In S9, in a cell of 60 atoms: O with I, 1.95 to 3.17; Ca with Sn, 0.88 to 2.32.
In S10, in a cell of 30 atoms: O with I, 1.35 to 2.85; Ca with Sn, 0.87 to 1.74.
In S11, in a cell of 30 atoms: O with I, 1.87 to 2.97; Ca with Sn, 0.52 to 1.91.
In S13, in a cell of 60 atoms: O with I, 1.44 to 2.87; Ca with Sn, 0.84 to 2.44.

## Framework F1

Framework F1 was taken from state S4. In its cell of 60 atoms, Ca and Sn share sites, which gives 3108105 arrangements. With the shared sites taken as alike it has space group P212121, and 4 symmetry operations map the cell on itself. 1535 distinct ones were relaxed. A lattice cluster expansion proposed most of them, by importance sampling, but every energy is the potential's own. In 132 the atoms left the framework as they relaxed.

At 300 K, kT = 0.02585 eV. For F1, the 10 largest terms g exp(−ΔE/kT), with ΔE in eV for the cell of 60 atoms above its lowest ordering, and g the number of arrangements that an ordering stands for:
1 × exp(−0.0000/0.02585) = 1
4 × exp(−0.4472/0.02585) = 1.227e-07
4 × exp(−0.4661/0.02585) = 5.919e-08
4 × exp(−0.4975/0.02585) = 1.758e-08
4 × exp(−0.5042/0.02585) = 1.353e-08
4 × exp(−0.5148/0.02585) = 8.991e-09
4 × exp(−0.5152/0.02585) = 8.846e-09
4 × exp(−0.5286/0.02585) = 5.272e-09
4 × exp(−0.6307/0.02585) = 1.017e-10
4 × exp(−0.7702/0.02585) = 4.602e-13
The other 1525 orderings add 9.468e-13.
Z = 1, so F = −kT ln Z = 0.0000 eV for the cell, or 0.00 meV/atom. The mean ΔE is 0.0000 eV, so S = ln Z + ⟨ΔE⟩/kT = 0.000 + 0.000 = 0.000 k for the cell, against ln 3108105 = 14.950 k for a random arrangement.

At 900 K, kT = 0.07756 eV. For F1, the 10 largest terms g exp(−ΔE/kT), with ΔE in eV for the cell of 60 atoms above its lowest ordering, and g the number of arrangements that an ordering stands for:
1 × exp(−0.0000/0.07756) = 1
4 × exp(−0.4472/0.07756) = 0.01252
4 × exp(−0.4661/0.07756) = 0.00982
4 × exp(−0.4975/0.07756) = 0.006552
4 × exp(−0.5042/0.07756) = 0.006004
4 × exp(−0.5148/0.07756) = 0.00524
4 × exp(−0.5152/0.07756) = 0.005211
4 × exp(−0.5286/0.07756) = 0.004386
4 × exp(−0.6307/0.07756) = 0.001176
4 × exp(−0.7702/0.07756) = 0.0001945
The other 1525 orderings add 0.001908.
Z = 1.053, so F = −kT ln Z = -0.0040 eV for the cell, or -0.07 meV/atom. The mean ΔE is 0.0254 eV, so S = ln Z + ⟨ΔE⟩/kT = 0.052 + 0.327 = 0.379 k for the cell, against ln 3108105 = 14.950 k for a random arrangement.

For F1 against temperature: the mean energy and the free energy of the arrangements (meV/atom above the lowest state, without vibrations), their entropy and heat capacity (k per atom), the lowest ordering's share, and the Warren–Cowley parameters of nearest shared sites (Ca-Sn), which are negative where unlike neighbours are commoner than by chance. Where the atoms' sizes differ much, that shell can miss the longer bonds, and since the parameters are normalised by the overall composition they can then pass their usual bounds. An ordering's symmetry copies count as arrangements here. A random arrangement's entropy is 0.249 k per atom.
100 K: E +6.8, F +6.8, S 0.000, C 0.000, lowest 100%, α 0.18
200 K: E +6.8, F +6.8, S 0.000, C 0.000, lowest 100%, α 0.18
300 K: E +6.8, F +6.8, S 0.000, C 0.000, lowest 100%, α 0.18
450 K: E +6.8, F +6.8, S 0.000, C 0.000, lowest 100%, α 0.18
600 K: E +6.9, F +6.8, S 0.000, C 0.003, lowest 100%, α 0.18
750 K: E +7.0, F +6.8, S 0.002, C 0.014, lowest 99%, α 0.18
900 K: E +7.3, F +6.8, S 0.006, C 0.035, lowest 95%, α 0.18
1050 K: E +7.9, F +6.7, S 0.014, C 0.061, lowest 88%, α 0.18
1200 K: E +8.9, F +6.4, S 0.024, C 0.087, lowest 78%, α 0.17
1500 K: E +11.5, F +5.5, S 0.046, C 0.114, lowest 54%, α 0.15; 3.0% rests on samples worth 11 independent ones
1800 K: E +14.5, F +4.0, S 0.068, C 0.117, lowest 34%, α 0.13; 7.9% rests on samples worth 19 independent ones

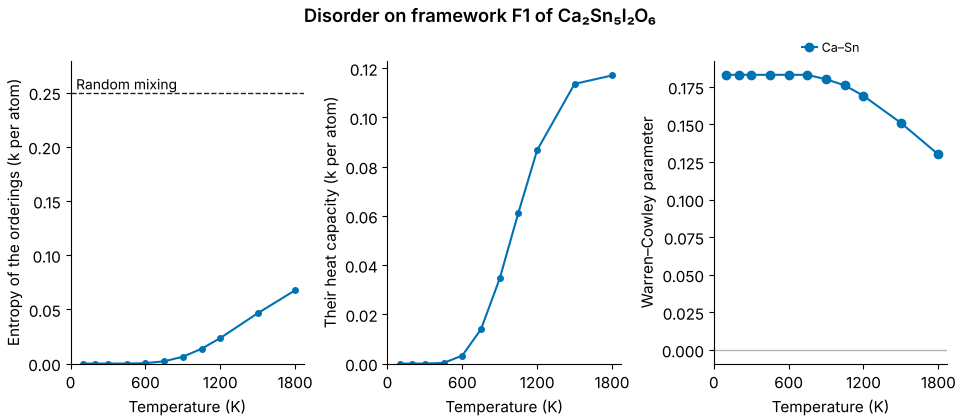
The orderings of framework F1 in equilibrium, without vibrations. Their entropy is 0.000 k per atom at 300 K and 0.006 at 900 K, against 0.249 for random mixing. A negative Warren–Cowley parameter means that unlike neighbours are commoner than by chance.

The lowest ordering of F1:
P212121; a 9.600, b 10.675, c 12.371, α 90.0, β 90.0, γ 90.0
Ca 4a 0.435 0.114 0.563
Ca 4a 0.895 0.183 0.854
Sn 4a 0.721 0.053 0.114
Sn 4a 0.136 0.322 0.648
Sn 4a 0.539 0.302 0.902
Sn 4a 0.073 0.536 0.158
Sn 4a 0.249 0.122 0.872
I 4a 0.270 0.773 0.866
I 4a 0.135 0.999 0.626
O 4a 0.880 0.776 0.688
O 4a 0.664 0.776 0.536
O 4a 0.154 0.718 0.150
O 4a 0.291 0.503 0.210
O 4a 0.932 0.582 0.537
O 4a 0.552 0.961 0.670
Ca has 6 I/O at 2.26–3.41 Å; Sn has 3 or 6 I/O at 2.06–3.52 Å (uncounted ones from 3.37).
Volume 21.13 Å³/atom. Energy +6.8 meV/atom.

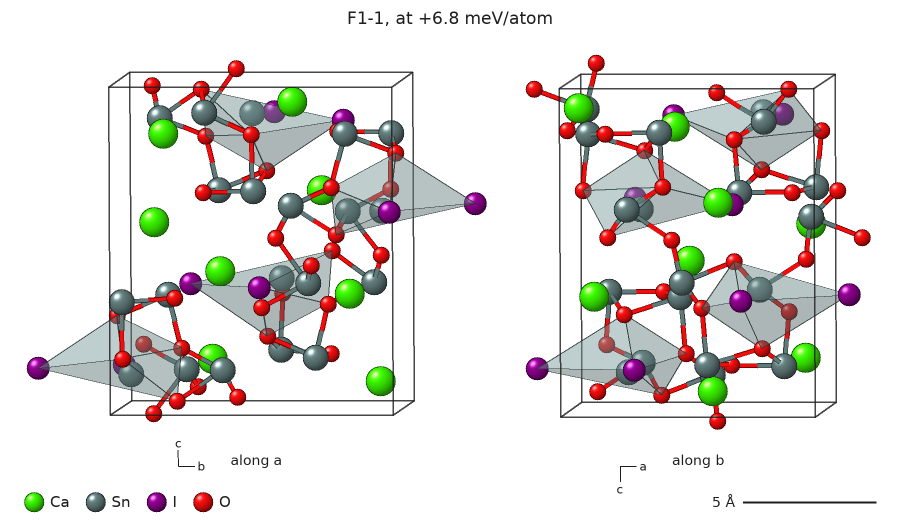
F1-1, at +6.8 meV/atom, seen along a (left) and along b (right), with its conventional cell outlined. Polyhedra are drawn round Sn where four to nine neighbours enclose it, and the bonds of Ca are left out.

The special quasirandom structure of F1, relaxed:
P1; a 9.475, b 11.014, c 13.122, α 87.2, β 85.2, γ 85.7
Ca 0.472 0.887 0.441
Ca 0.405 0.614 0.861
Ca 0.291 0.444 0.628
Ca 0.154 0.725 0.357
Ca 0.336 0.264 0.841
Ca 0.074 0.821 0.889
Ca 0.049 0.450 0.829
Ca 0.742 0.398 0.388
Sn 0.984 0.647 0.568
Sn 0.572 0.342 0.091
Sn 0.988 0.135 0.921
Sn 0.917 0.830 0.139
Sn 0.578 0.178 0.601
Sn 0.131 0.369 0.376
Sn 0.733 0.943 0.896
Sn 0.205 0.577 0.112
Sn 0.800 0.047 0.388
Sn 0.913 0.186 0.180
Sn 0.639 0.806 0.662
Sn 0.572 0.690 0.110
Sn 0.957 0.335 0.598
Sn 0.445 0.195 0.377
Sn 0.441 0.562 0.340
Sn 0.910 0.965 0.667
Sn 0.627 0.016 0.175
Sn 0.260 0.861 0.084
Sn 0.239 0.132 0.612
Sn 0.756 0.621 0.872
I 0.308 0.202 0.083
I 0.666 0.292 0.870
I 0.771 0.727 0.370
I 0.241 0.752 0.665
I 0.160 0.005 0.364
I 0.616 0.507 0.607
I 0.356 0.973 0.852
I 0.836 0.491 0.150
O 0.837 0.217 0.327
O 0.600 0.710 0.794
O 0.117 0.742 0.187
O 0.382 0.247 0.669
O 0.581 0.273 0.462
O 0.843 0.774 0.914
O 0.242 0.703 0.987
O 0.173 0.301 0.532
O 0.098 0.252 0.832
O 0.692 0.192 0.142
O 0.862 0.763 0.663
O 0.384 0.734 0.374
O 0.280 0.464 0.806
O 0.235 0.526 0.394
O 0.708 0.950 0.741
O 0.848 0.000 0.225
O 0.942 0.430 0.461
O 0.580 0.600 0.978
O 0.063 0.921 0.039
O 0.424 0.083 0.516
O 0.584 0.042 0.334
O 0.950 0.992 0.823
O 0.396 0.602 0.180
O 0.031 0.491 0.660
Ca has 3 to 6 I/O at 2.18–3.43 Å (uncounted ones from 3.23); Sn has 2 to 4 I/O at 1.99–3.40 Å (uncounted ones from 2.83).
Volume 22.66 Å³/atom. Energy +98.3 meV/atom.

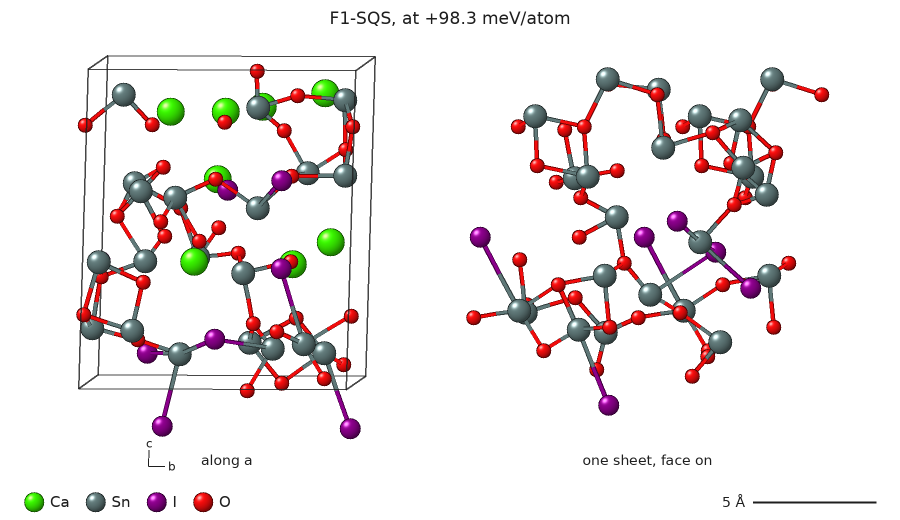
F1-SQS, at +98.3 meV/atom, seen along a (left) and as one sheet, face on (right), with its conventional cell outlined. The bonds of Ca are left out.

## Framework F2

Framework F2 was taken from state S11. In its cell of 30 atoms, Ca and Sn share sites, which gives 1001 arrangements. With the shared sites taken as alike it has space group P-1, and 2 symmetry operations map the cell on itself. Symmetry leaves 511 distinct ones, and all were relaxed. In 208 the atoms left the framework as they relaxed.

At 300 K, kT = 0.02585 eV. For F2, the 10 largest terms g exp(−ΔE/kT), with ΔE in eV for the cell of 30 atoms above its lowest ordering, and g the number of arrangements that an ordering stands for:
1 × exp(−0.0000/0.02585) = 1
1 × exp(−0.0005/0.02585) = 0.9805
2 × exp(−0.5216/0.02585) = 3.45e-09
2 × exp(−0.8492/0.02585) = 1.086e-14
2 × exp(−0.8848/0.02585) = 2.74e-15
2 × exp(−0.9007/0.02585) = 1.481e-15
2 × exp(−0.9497/0.02585) = 2.221e-16
2 × exp(−0.9915/0.02585) = 4.411e-17
2 × exp(−0.9994/0.02585) = 3.255e-17
2 × exp(−0.9997/0.02585) = 3.213e-17
The other 501 orderings add 0.
Z = 1.98, so F = −kT ln Z = -0.0177 eV for the cell, or -0.59 meV/atom. The mean ΔE is 0.0003 eV, so S = ln Z + ⟨ΔE⟩/kT = 0.683 + 0.010 = 0.693 k for the cell, against ln 1001 = 6.909 k for a random arrangement.

At 900 K, kT = 0.07756 eV. For F2, the 10 largest terms g exp(−ΔE/kT), with ΔE in eV for the cell of 30 atoms above its lowest ordering, and g the number of arrangements that an ordering stands for:
1 × exp(−0.0000/0.07756) = 1
1 × exp(−0.0005/0.07756) = 0.9934
2 × exp(−0.5216/0.07756) = 0.002399
2 × exp(−0.8492/0.07756) = 3.516e-05
2 × exp(−0.8848/0.07756) = 2.221e-05
2 × exp(−0.9007/0.07756) = 1.809e-05
2 × exp(−0.9497/0.07756) = 9.614e-06
2 × exp(−0.9915/0.07756) = 5.609e-06
2 × exp(−0.9994/0.07756) = 5.068e-06
2 × exp(−0.9997/0.07756) = 5.047e-06
The other 501 orderings add 8.338e-06.
Z = 1.996, so F = −kT ln Z = -0.0536 eV for the cell, or -1.79 meV/atom. The mean ΔE is 0.0009 eV, so S = ln Z + ⟨ΔE⟩/kT = 0.691 + 0.012 = 0.703 k for the cell, against ln 1001 = 6.909 k for a random arrangement.

For F2 against temperature: the mean energy and the free energy of the arrangements (meV/atom above the lowest state, without vibrations), their entropy and heat capacity (k per atom), the lowest ordering's share, and the Warren–Cowley parameters of nearest shared sites (Ca-Sn), which are negative where unlike neighbours are commoner than by chance. Where the atoms' sizes differ much, that shell can miss the longer bonds, and since the parameters are normalised by the overall composition they can then pass their usual bounds. An ordering's symmetry copies count as arrangements here. A random arrangement's entropy is 0.230 k per atom.
100 K: E +10.4, F +10.2, S 0.023, C 0.000, lowest 51%, α -0.15; 49% has left the framework
200 K: E +10.4, F +10.0, S 0.023, C 0.000, lowest 51%, α -0.15; 49% has left the framework
300 K: E +10.4, F +9.8, S 0.023, C 0.000, lowest 50%, α -0.15; 50% has left the framework
450 K: E +10.4, F +9.5, S 0.023, C 0.000, lowest 50%, α -0.15; 50% has left the framework
600 K: E +10.4, F +9.2, S 0.023, C 0.000, lowest 50%, α -0.15; 50% has left the framework
750 K: E +10.4, F +8.9, S 0.023, C 0.001, lowest 50%, α -0.15; 50% has left the framework
900 K: E +10.5, F +8.6, S 0.023, C 0.002, lowest 50%, α -0.15; 50% has left the framework
1050 K: E +10.5, F +8.3, S 0.024, C 0.005, lowest 50%, α -0.15; 50% has left the framework
1200 K: E +10.6, F +8.0, S 0.025, C 0.008, lowest 50%, α -0.15; 50% has left the framework
1500 K: E +11.0, F +7.4, S 0.028, C 0.022, lowest 49%, α -0.15; 49% has left the framework
1800 K: E +11.8, F +6.6, S 0.034, C 0.043, lowest 47%, α -0.14; 48% has left the framework

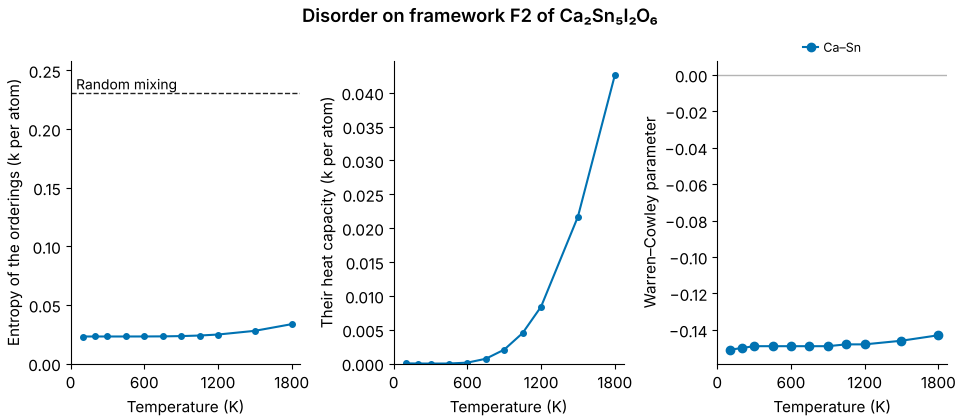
The orderings of framework F2 in equilibrium, without vibrations. Their entropy is 0.023 k per atom at 300 K and 0.023 at 900 K, against 0.230 for random mixing. A negative Warren–Cowley parameter means that unlike neighbours are commoner than by chance; up to 50% of the weight is on orderings that left the framework.

The lowest ordering of F2:
P1; a 8.767, b 9.232, c 9.764, α 68.6, β 84.8, γ 65.3
Ca 0.648 0.441 0.638
Ca 0.249 0.501 0.749
Ca 0.849 0.562 0.861
Ca 0.748 0.502 0.249
Sn 0.083 0.314 0.589
Sn 0.094 0.144 0.957
Sn 0.843 0.713 0.476
Sn 0.998 0.783 0.056
Sn 0.197 0.374 0.140
Sn 0.654 0.290 0.023
Sn 0.498 0.221 0.443
Sn 0.414 0.690 0.909
Sn 0.300 0.631 0.359
Sn 0.402 0.860 0.543
I 0.976 0.880 0.720
I 0.992 0.116 0.286
I 0.505 0.888 0.213
I 0.523 0.122 0.779
O 0.857 0.479 0.464
O 0.844 0.305 0.876
O 0.363 0.649 0.550
O 0.012 0.524 0.655
O 0.653 0.699 0.623
O 0.134 0.355 0.949
O 0.484 0.479 0.844
O 0.257 0.397 0.464
O 0.949 0.572 0.100
O 0.640 0.525 0.035
O 0.240 0.607 0.037
O 0.548 0.432 0.399
Ca has 6 or 7 I/O at 2.24–3.36 Å (uncounted ones from 3.25); Sn has 3 I/O at 2.06–3.21 Å.
Volume 22.23 Å³/atom. Energy +10.4 meV/atom.

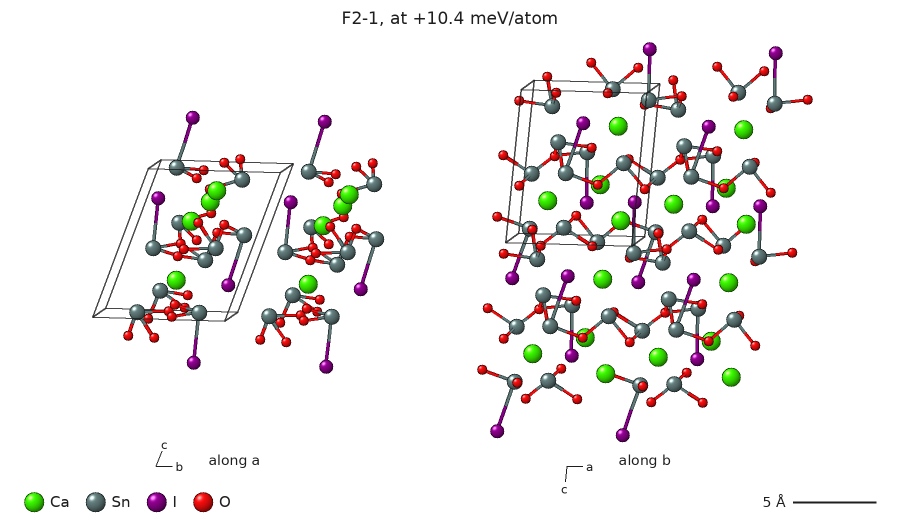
F2-1, at +10.4 meV/atom, seen along a (left) and along b (right), with its conventional cell outlined. The bonds of Ca are left out.

The special quasirandom structure of F2, relaxed:
P1; a 9.066, b 9.165, c 9.840, α 67.6, β 81.1, γ 63.6
Ca 0.112 0.304 0.566
Ca 0.107 0.180 0.018
Ca 0.237 0.532 0.763
Ca 0.852 0.710 0.423
Sn 0.657 0.428 0.602
Sn 0.851 0.577 0.813
Sn 0.052 0.850 0.049
Sn 0.132 0.447 0.154
Sn 0.682 0.226 0.974
Sn 0.535 0.224 0.372
Sn 0.774 0.472 0.250
Sn 0.468 0.598 0.993
Sn 0.317 0.626 0.349
Sn 0.403 0.849 0.533
I 0.991 0.947 0.730
I 0.966 0.049 0.331
I 0.495 0.918 0.211
I 0.394 0.116 0.796
O 0.863 0.443 0.442
O 0.862 0.322 0.905
O 0.362 0.635 0.546
O 0.015 0.539 0.638
O 0.640 0.675 0.568
O 0.072 0.455 0.950
O 0.493 0.464 0.858
O 0.295 0.393 0.406
O 0.958 0.683 0.186
O 0.564 0.340 0.146
O 0.228 0.620 0.023
O 0.575 0.442 0.381
Ca has 4 or 6 I/O at 2.23–3.47 Å (uncounted ones from 2.94); Sn has 3 or 4 I/O at 2.01–3.28 Å (uncounted ones from 2.78).
Volume 22.57 Å³/atom. Energy +106.0 meV/atom.

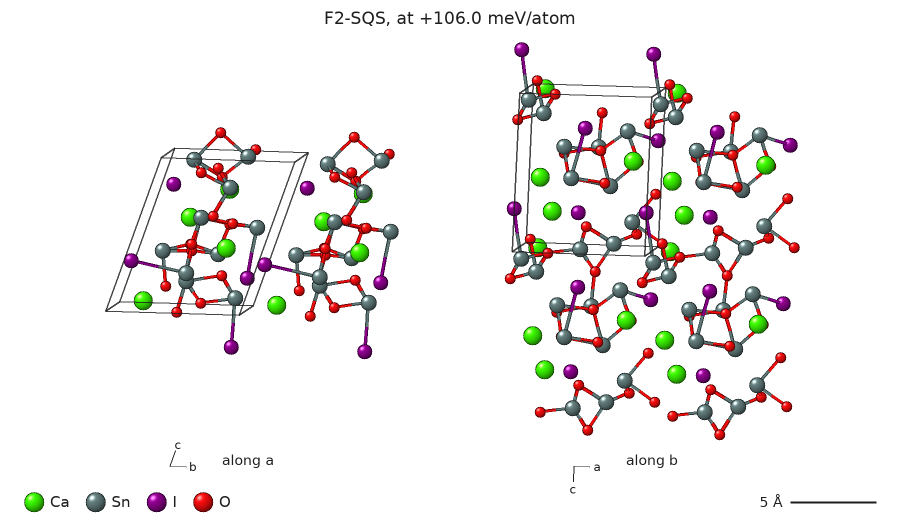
F2-SQS, at +106.0 meV/atom, seen along a (left) and along b (right), with its conventional cell outlined. The bonds of Ca are left out.

## Competing phases

108 phases of these elements were relaxed in the same potential. They are known or predicted structures, some with an element swapped. The lowest mixture of them with the composition Ca2Sn5I2O6, by shares of the atoms, with formation energies in eV per atom:
0.6667 of CaSnO3 (Pnma), -2.5801
0.2000 of SnI2 (P3m1), -0.5306
0.1333 of Sn (Fd-3m), 0.0000
The mixture's formation energy is -1.8262 and that of the lowest state of Ca2Sn5I2O6 is -1.7688 eV per atom, so the crystal lies 57.3 meV/atom above the mixture at 0 K, without zero-point energy. At 0 K in this potential, Ca2Sn5I2O6 is unstable against decomposition into CaSnO3, SnI2 and Sn. A competing phase that the list lacks would raise that height.

Other phases, with the space group that each started in, its formation energy in eV per atom and its height in meV per atom above that mixture's plane, which isn't unique, as the mixture has fewer phases than elements:
SnO2 (Imma) -1.961, 0
SnI2 (R-3m) -0.531, 0
CaSn5I12 (C2/m) -0.751, +6
CaSn3I8 (C2/m) -0.862, +9
CaSn2I6 (C2/m) -0.974, +10
SnO2 (Pbcn) -1.950, +11
Sn2I2O (C2/m) -0.894, +13
CaSnI4 (C2/m) -1.196, +14
CaSnO3 (R-3) -2.563, +17
Ca2SnI6 (P-31m) -1.419, +18
Ca3SnI8 (C2/m) -1.530, +20
Ca5SnI12 (C2/m) -1.643, +20
Ca2Sn3O8 (C2/m) -2.417, +20
CaI2 (P-3m1) -1.868, +21
CaSnO3 (Imma) -2.549, +31
Sn5O6 (P21/c) -1.571, +33
Sn3I2O2 (Pnma) -1.035, +33
Sn (I41/amd) 0.037, +36
SnO (P4/nmm) -1.431, +40
SnO (Cmce) -1.431, +40
Sn3O4 (P42/mbc) -1.638, +43
Sn3O4 (Pbam) -1.638, +43
Ca2SnO4 (Pbam) -2.800, +46
SnO (Pca21) -1.421, +49
Ca3Sn2O7 (Cmc21) -2.682, +52
CaI2 (Pnnm) -1.835, +54
CaI2 (Pbcn) -1.835, +54
Sn (Pm-3n) 0.063, +63
CaSn2O5 (P-1) -2.273, +75
Sn2O3 (R-3) -1.689, +76
Sn (I4/mmm) 0.085, +85
Ca3Sn2O7 (Cmcm) -2.649, +86
Ca2Sn3O8 (P63mc) -2.345, +92
Ca2SnO4 (Pccn) -2.722, +123
Ca2SnO4 (P42/ncm) -2.722, +123
Ca2SnO4 (Imma) -2.715, +130
Ca6SnO8 (Fm-3m) -3.036, +163
Ca2I2O (Ibam) -2.363, +174
SnI3 (R-3) -0.401, +196
SnI3 (Pnma) -0.398, +199
SnI4 (Pa-3) -0.435, +202
SnI4 (P21/c) -0.432, +205
SnI4 (P-43m) -0.407, +229
CaO (Fm-3m) -3.267, +242
CaO (Cmcm) -3.207, +301
CaI4 (P-1) -1.076, +376
CaSn3 (Pm-3m) -0.383, +636
I2 (Cmce) 0.000, +796
CaSn2 (R-3m) -0.517, +841
Ca3IO6 (R-3) -2.216, +851
CaSn2 (P63mc) -0.495, +864
CaSn2 (R-3m) -0.494, +865
Ca5I2O12 (P1) -2.139, +875
I2 (Immm) 0.119, +914
I2 (I4/mmm) 0.141, +937
Ca3Sn5 (Cmcm) -0.536, +993
Ca2Sn3 (P4/mbm) -0.552, +1078
CaO2 (C2/c) -2.219, +1100
CaO2 (C2/c) -2.215, +1105
CaO2 (Cmcm) -2.152, +1168
Ca3Sn4 (P63/m) -0.574, +1173
CaO2 (I4/mmm) -2.137, +1183
Ca3SnO (Pm-3m) -1.782, +1252
Ca2I2O7 (C2/m) -1.480, +1278
CaSn (Cmcm) -0.703, +1335
CaSn (P4/mmm) -0.650, +1388
CaI2O6 (P21/c) -1.142, +1448
CaI2O6 (P21) -1.120, +1471
CaI2O6 (Fdd2) -1.112, +1478
Ca7Sn6 (Pnma) -0.699, +1496
Ca5Sn4 (Pnma) -0.686, +1578
Ca9Sn3O2 (P-3m1) -1.402, +1638
SnI4O12 (P-1) -0.525, +1738
Ca31Sn20 (I4/mcm) -0.714, +1763
Ca3Sn2 (P43212) -0.678, +1768
Ca36Sn23 (P4/mbm) -0.713, +1774
Ca5Sn3 (I4/mcm) -0.708, +1840
Ca6Sn2O (Fm-3m) -1.193, +1851
Ca5Sn3 (P63/mcm) -0.674, +1873
Ca9Sn5 (R-3) -0.703, +1917
Ca9Sn5 (R3) -0.703, +1917
I2O3 (P21/c) -0.136, +1948
Ca2Sn (Pnma) -0.714, +2003
Ca2Sn (Fm-3m) -0.700, +2017
IO2 (P21/c) -0.202, +2025
Ca2Sn (P63/mmc) -0.691, +2026
I2O5 (P21/c) -0.209, +2119
IO3 (P-1) -0.053, +2352
Ca5Sn2 (Cccm) -0.558, +2354
Ca3Sn (Pm-3m) -0.472, +2585
Ca3Sn (P63/m) -0.472, +2586
Ca3Sn (P63/mmc) -0.466, +2591
O2 (C2/m) 0.000, +2942
O2 (P41212) 0.003, +2944
Ca (Fm-3m) 0.000, +4076
Ca (P63/mmc) 0.002, +4078
Ca (P63/mmc) 0.002, +4078
Ca (Im-3m) 0.017, +4093

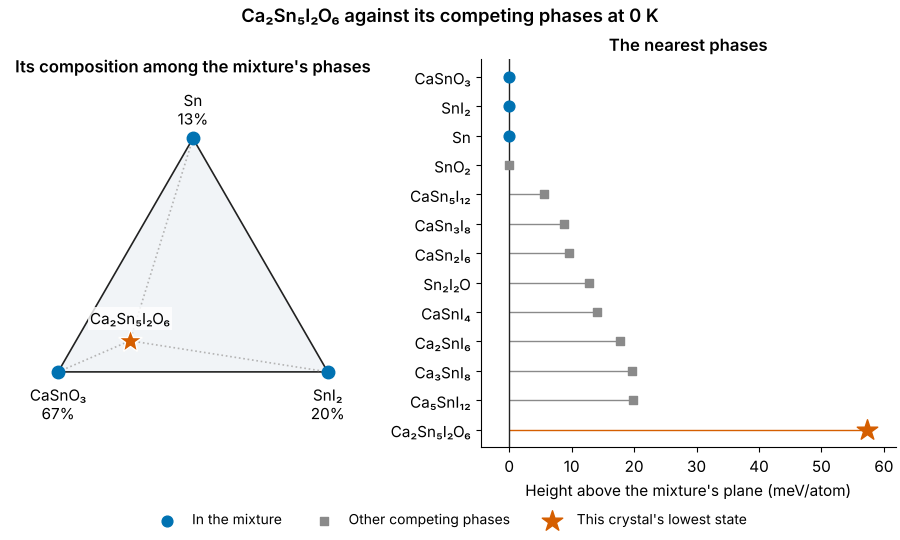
At 0 K the lowest state of Ca2Sn5I2O6 lies 57.3 meV/atom above the lowest mixture of the competing phases that were tried, which by shares of the atoms is 67% CaSnO3, 20% SnI2 and 13% Sn. On the right, the lowest form of each nearby phase is set against a plane through the mixture's energies. With fewer phases than elements that plane isn't unique, so the other phases' heights depend on its choice.

## The polymorphs against temperature

A polymorph is one ordered structure, or one framework with all its orderings, and states of nearly the same structure count as one. Its free energy is its static energy, with the free energy of its own orderings if it has any, plus harmonic vibrations, which for a framework are interpolated between those of up to three orderings. The symmetry copies of a framework's lowest ordering don't count as entropy in it. Polymorphs don't mix: at each temperature the crystal takes the one of lowest free energy. The harmonic estimate flatters floppy frameworks, above all when hot, and knows nothing of melting. Orderings are worked out for only a few frameworks at most, so any other polymorph has no entropy of mixing, and its free energy is an upper bound.

The polymorphs in order of free energy at 300 K, with the space group (at a tolerance of its own, so it can differ from the other tables') and the volume in Å³/atom of the lowest state, and the energy in meV per atom above the products: static, and then the free energy at 100, 300, 600 and 900 K:
S1, P-1, 23.31: +57.3; +51.4, +46.3, +37.8, +35.9
S2, P-1, 23.89: +60.1; +53.9, +48.3, +38.9, +36.1
S3, P-1, 23.50: +62.8; +56.4, +50.5, +40.6, +37.4
F1, P212121, 21.13: +64.2; +57.3, +53.9, +47.0, +46.6 (orderings of one framework)
F2, P-1, 22.50: +65.7; +59.4, +54.4, +43.8, +39.8 (orderings of one framework)
S5, P1, 21.20: +65.2; +58.8, +54.4, +46.4, +45.0
S7, P1, 21.27: +66.1; +59.6, +54.5, +45.6, +43.4
S10, P1, 21.42: +67.5; +60.7, +54.6, +44.2, +40.5
S13, P1, 23.13: +68.2; +61.9, +56.2, +46.7, +43.9
S25, P-1, 22.64: +72.4; +65.0, +58.3, +46.9, +42.2
S22, P1, 23.35: +71.6; +65.1, +59.2, +49.3, +46.0
S19, P1, 23.23: +71.5; +65.1, +59.4, +49.8, +47.0
S32, P1, 23.01: +73.2; +66.5, +60.4, +50.0, +46.4
S16, P1, 21.17: +70.6; +64.7, +60.5, +52.9, +52.0
S36, P21/m, 19.65: +73.9; +70.4, +69.7, +67.8, +72.7
S173, P21, 24.89: +84.4; +76.4, +69.7, +58.3, +53.4
S233, P-1, 20.58: +86.8; +80.9, +76.1, +68.1, +66.7

Would Ca2Sn5I2O6 split into other compounds? At each temperature in K, its lowest polymorph, that polymorph's free energy in meV per atom above the products', so that it splits where this is positive, and the reaction:
0 (static): S1, +57.3; Ca2Sn5I2O6 → 2 CaSnO3 + SnI2 + 2 Sn
100: S1, +51.4; Ca2Sn5I2O6 → 2 CaSnO3 + SnI2 + 2 Sn
200: S1, +49.0; Ca2Sn5I2O6 → 2 CaSnO3 + SnI2 + 2 Sn
300: S1, +46.3; Ca2Sn5I2O6 → 2 CaSnO3 + SnI2 + 2 Sn
450: S1, +41.9; Ca2Sn5I2O6 → 2 CaSnO3 + SnI2 + 2 Sn
600: S1, +37.8; 9 Ca2Sn5I2O6 → 17 CaSnO3 + 17 Sn + CaSn5I12 + 3 Sn2I2O
750: S1, +33.7; 9 Ca2Sn5I2O6 → 17 CaSnO3 + 17 Sn + CaSn5I12 + 3 Sn2I2O
900: S1, +35.9; Ca2Sn5I2O6 → 2 CaSnO3 + 2 Sn + SnI2 (gas)

In this potential, at 100, 200, 300 and 450 K Ca2Sn5I2O6 is unstable, and would split into CaSnO3, Sn and SnI2; at 600 and 750 K it is unstable, and would split into CaSn5I12, CaSnO3, Sn and Sn2I2O; at 900 K it is unstable, and would split into CaSnO3, Sn and SnI2 gas. The products are the lowest mixture of the competing phases at each temperature, as ordered harmonic solids or ideal gases at 1 bar. There are no liquids, so a temperature at which a gas appears is rough. They form no solid solutions, which flatters a hot crystal. Nothing here says how fast it would split. Among the products at 0 K, SnI2 came from a known structure with an element swapped.

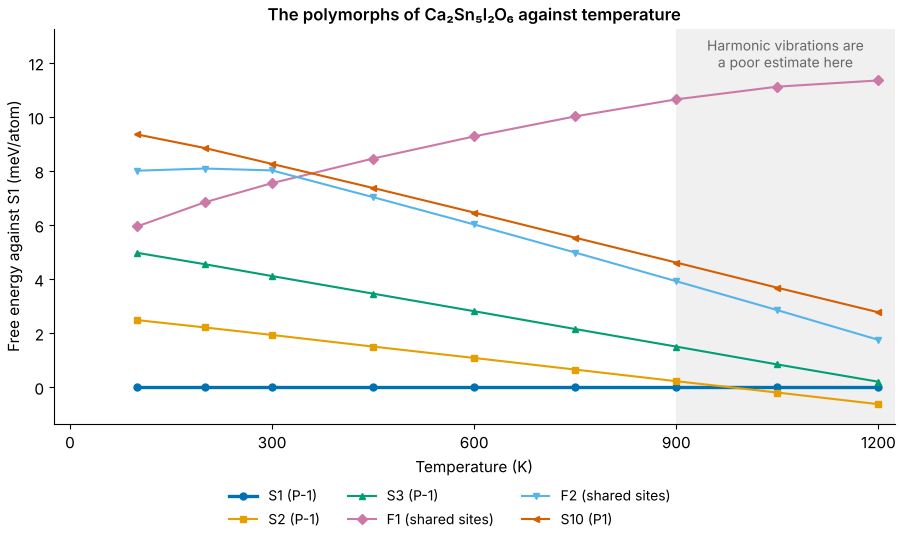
The free energies of the 6 polymorphs that come nearest to the lowest at some temperature up to 900 K, each with harmonic vibrations and any orderings of its own. The lowest is S1 from 100 to 900 K. The next is S2 at 300 K, 1.9 meV/atom higher, and S2 at 900 K, 0.2 meV/atom higher.

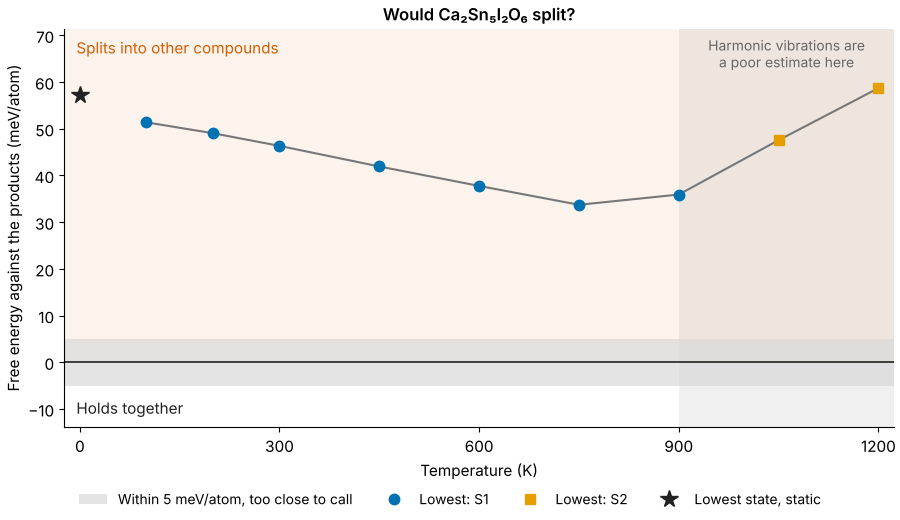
The free energy of the lowest polymorph against the lowest products at each temperature, in the learned potential with harmonic vibrations on both sides. It lies at +46.3 meV/atom at 300 K and +35.9 at 900 K. The products are CaSnO3, Sn and SnI2 at 300 K, and CaSnO3, Sn and SnI2 gas at 900 K. They form no solid solutions, and nothing is allowed to melt.
